# Bound pairs of defects: CsRbAgBrF2, polymorph F1

The nominal charges in CsRbAgBrF2 are Cs +1, Rb +1, Ag +1, Br -1 and F -1.

Defects of opposite charge attract, and two antisites that undo each other can sit side by side. So the cheapest neutral exchanges or pairs of vacancies were put in one cell and relaxed, the first on its chosen site and the second on the nearest site of its kind. A vacancy near its own interstitial wasn't tried. Such a pair may heal, but where it doesn't it can be much cheaper than the two apart. Such a cell is neutral, but its dipole still meets its images. That is taken away as for two point charges, of the size that the two have when apart, in the static permittivity, and half of it joins the error bar, taken at their nominal charges if those are larger.

The supercell of 60 atoms, the settings of VASP's r²SCAN+rVV10, the formation energy and the crystal's chemical potentials are those of the native point defects. There the perfect cell's energy was −903.0530 eV, and HSE06's band edges gave E_v = −0.726 eV and a gap of 3.85 eV.

## The Cs-on-Rb antisite with the Rb-on-Cs antisite

The two sites are 3.99 Å apart in the perfect crystal. VASP printed this energy after each step of the relaxation, in eV, and then these last iterations.

```
   1 F= -.90278666E+03 E0= -.90278666E+03  d E =-.108967E-21
   1 F= -.90287488E+03 E0= -.90287488E+03  d E =-.902875E+03
   2 F= -.90289316E+03 E0= -.90289316E+03  d E =-.902893E+03
   3 F= -.90289711E+03 E0= -.90289711E+03  d E =-.902897E+03
   4 F= -.90289844E+03 E0= -.90289844E+03  d E =-.902898E+03
   1 F= -.90289890E+03 E0= -.90289890E+03  d E =-.299359E-14

       N       E                     dE             d eps       ncg     rms          rms(c)
DAV:   1    -0.902950473329E+03   -0.90295E+03   -0.20387E+00   536   0.308E+00    0.161E+00
DAV:   2    -0.902913759312E+03    0.36714E-01   -0.12428E-01   508   0.852E-01    0.629E-01
DAV:   3    -0.902898825705E+03    0.14934E-01   -0.52953E-02   528   0.510E-01    0.201E-01
DAV:   4    -0.902899118041E+03   -0.29234E-03   -0.17166E-02   536   0.297E-01    0.162E-01
DAV:   5    -0.902898973500E+03    0.14454E-03   -0.10835E-03   544   0.102E-01    0.999E-02
DAV:   6    -0.902898895421E+03    0.78079E-04   -0.10947E-03   456   0.100E-01
   1 F= -.90289890E+03 E0= -.90289890E+03  d E =-.299359E-14

  free  energy   TOTEN  =      -902.89889542 eV
  energy  without entropy=     -902.89889542  energy(sigma->0) =     -902.89889542
```

With the other k-point the same atoms gave this.

```
   1 F= -.90288795E+03 E0= -.90288795E+03  d E =-.737376E-14
```

Among the native defects, the two relaxed states gave these values.

| State | E_defect − E_perfect (eV) | Far atoms' constant (V) | E_corr (eV) | E_f against the pure elements, at E_F = 0 (eV) |
|---|---|---|---|---|
| Cs-on-Rb antisite at 0 | −10.991 | 0.000 | 0.000 | −0.07 |
| Rb-on-Cs antisite at 0 | 11.142 | 0.000 | 0.000 | 0.22 |

The pair's cell lies −902.8989 − (−903.0530) = 0.154 eV from the perfect one, and its largest force ended at 0.016 eV/Å. The relaxation and the second sampling of k took 11 min of wall time on 16 CPU cores. Far apart the two are cheapest at charges 0 and 0, where they cost (−10.991) + (0.000) + (11.142) + (0.000) = 0.151 eV, counting each one's difference and its correction. Their binding energy is 0.151 − (0.154) = 0.00 ± 0.01 eV, where a positive value means that they attract. The error bar covers the k-points, the corrections and the three relaxations, and leaves out strain between images and the functional. An exchange adds and removes nothing, so the pair costs 0.15 eV under any conditions.

## The Br-on-F antisite with the F-on-Br antisite

The two sites are 4.13 Å apart in the perfect crystal. VASP printed this energy after each step of the relaxation, in eV, and then these last iterations.

```
   1 F= -.89967891E+03 E0= -.89967891E+03  d E =-.886806E-30
   1 F= -.90095614E+03 E0= -.90095614E+03  d E =-.900956E+03
   2 F= -.90154990E+03 E0= -.90154990E+03  d E =-.901550E+03
   3 F= -.90169593E+03 E0= -.90169593E+03  d E =-.901696E+03
   4 F= -.90175482E+03 E0= -.90175482E+03  d E =-.901755E+03
   5 F= -.90177539E+03 E0= -.90177539E+03  d E =-.901775E+03
   6 F= -.90178902E+03 E0= -.90178902E+03  d E =-.901789E+03
   7 F= -.90179449E+03 E0= -.90179449E+03  d E =-.901794E+03
   8 F= -.90179881E+03 E0= -.90179881E+03  d E =-.901799E+03
   9 F= -.90180094E+03 E0= -.90180094E+03  d E =-.901801E+03
  10 F= -.90180280E+03 E0= -.90180280E+03  d E =-.901803E+03
   1 F= -.90180376E+03 E0= -.90180376E+03  d E =-.147420E-29

       N       E                     dE             d eps       ncg     rms          rms(c)
...
DAV:   4    -0.901805412183E+03   -0.60471E-03   -0.13448E-01   520   0.854E-01    0.404E-01
DAV:   5    -0.901804889520E+03    0.52266E-03   -0.12771E-02   528   0.293E-01    0.278E-01
DAV:   6    -0.901804294498E+03    0.59502E-03   -0.50433E-03   528   0.225E-01    0.124E-01
DAV:   7    -0.901803944666E+03    0.34983E-03   -0.79907E-04   480   0.101E-01    0.808E-02
DAV:   8    -0.901803730406E+03    0.21426E-03   -0.17962E-03   608   0.197E-01    0.482E-02
DAV:   9    -0.901803761217E+03   -0.30811E-04   -0.70519E-04   504   0.581E-02
   1 F= -.90180376E+03 E0= -.90180376E+03  d E =-.147420E-29

  free  energy   TOTEN  =      -901.80376122 eV
  energy  without entropy=     -901.80376122  energy(sigma->0) =     -901.80376122
```

With the other k-point the same atoms gave this.

```
   1 F= -.90179797E+03 E0= -.90179797E+03  d E =-.222130E-27
```

Among the native defects, the two relaxed states gave these values.

| State | E_defect − E_perfect (eV) | Far atoms' constant (V) | E_corr (eV) | E_f against the pure elements, at E_F = 0 (eV) |
|---|---|---|---|---|
| Br-on-F antisite at 0 | −7.757 | 0.000 | 0.000 | 2.45 |
| F-on-Br antisite at 0 | 8.943 | 0.000 | 0.000 | −1.26 |

The pair's cell lies −901.8038 − (−903.0530) = 1.249 eV from the perfect one, and its largest force ended at 0.031 eV/Å. The relaxation and the second sampling of k took 44 min of wall time on 16 CPU cores. Far apart the two are cheapest at charges 0 and 0, where they cost (−7.757) + (0.000) + (8.943) + (0.000) = 1.187 eV, counting each one's difference and its correction. Their binding energy is 1.187 − (1.249) = −0.06 ± 0.01 eV, where a positive value means that they attract. The error bar covers the k-points, the corrections and the three relaxations, and leaves out strain between images and the functional. An exchange adds and removes nothing, so the pair costs 1.25 eV under any conditions.

## The Ag-on-Rb antisite with the Rb-on-Ag antisite

The two sites are 3.44 Å apart in the perfect crystal. VASP printed this energy after each step of the relaxation, in eV, and then these last iterations.

```
   1 F= -.89886144E+03 E0= -.89886144E+03  d E =-.502176E-21
   1 F= -.90032226E+03 E0= -.90032226E+03  d E =-.900322E+03
   2 F= -.90101867E+03 E0= -.90101867E+03  d E =-.901019E+03
   3 F= -.90118599E+03 E0= -.90118599E+03  d E =-.901186E+03
   4 F= -.90125196E+03 E0= -.90125196E+03  d E =-.901252E+03
   5 F= -.90127988E+03 E0= -.90127988E+03  d E =-.901280E+03
   6 F= -.90130963E+03 E0= -.90130963E+03  d E =-.901310E+03
   7 F= -.90132635E+03 E0= -.90132635E+03  d E =-.901326E+03
   8 F= -.90133383E+03 E0= -.90133383E+03  d E =-.901334E+03
   9 F= -.90133961E+03 E0= -.90133961E+03  d E =-.901340E+03
  10 F= -.90134366E+03 E0= -.90134366E+03  d E =-.901344E+03
  11 F= -.90134912E+03 E0= -.90134912E+03  d E =-.901349E+03
  12 F= -.90135696E+03 E0= -.90135696E+03  d E =-.901357E+03
  13 F= -.90136645E+03 E0= -.90136645E+03  d E =-.901366E+03
  14 F= -.90137630E+03 E0= -.90137630E+03  d E =-.901376E+03
  15 F= -.90136911E+03 E0= -.90136911E+03  d E =-.901369E+03
  16 F= -.90139126E+03 E0= -.90139126E+03  d E =-.901391E+03
  17 F= -.90139774E+03 E0= -.90139774E+03  d E =-.901398E+03
  18 F= -.90140762E+03 E0= -.90140762E+03  d E =-.901408E+03
  19 F= -.90141653E+03 E0= -.90141653E+03  d E =-.901417E+03
  20 F= -.90142088E+03 E0= -.90142088E+03  d E =-.901421E+03
   1 F= -.90142372E+03 E0= -.90142372E+03  d E =-.179699E-23
   1 F= -.90140451E+03 E0= -.90140451E+03  d E =-.951893E-16
   1 F= -.90142811E+03 E0= -.90142811E+03  d E =-.327144E-22

       N       E                     dE             d eps       ncg     rms          rms(c)
...
DAV:   7    -0.901432763413E+03    0.16192E-01   -0.54617E-02   528   0.761E-01    0.376E-01
DAV:   8    -0.901429740288E+03    0.30231E-02   -0.16191E-02   576   0.428E-01    0.251E-01
DAV:   9    -0.901429330242E+03    0.41005E-03   -0.11540E-02   528   0.324E-01    0.152E-01
DAV:  10    -0.901428313050E+03    0.10172E-02   -0.28472E-03   624   0.223E-01    0.896E-02
DAV:  11    -0.901428096494E+03    0.21656E-03   -0.35978E-03   616   0.252E-01    0.922E-02
DAV:  12    -0.901428114366E+03   -0.17873E-04   -0.10842E-03   520   0.811E-02
   1 F= -.90142811E+03 E0= -.90142811E+03  d E =-.327144E-22

  free  energy   TOTEN  =      -901.42811437 eV
  energy  without entropy=     -901.42811437  energy(sigma->0) =     -901.42811437
```

With the other k-point the same atoms gave this.

```
   1 F= -.90141777E+03 E0= -.90141777E+03  d E =-.183417E-30
```

Among the native defects, the two relaxed states gave these values.

| State | E_defect − E_perfect (eV) | Far atoms' constant (V) | E_corr (eV) | E_f against the pure elements, at E_F = 0 (eV) |
|---|---|---|---|---|
| Ag-on-Rb antisite at 0 | −3.631 | 0.000 | 0.000 | 3.77 |
| Rb-on-Ag antisite at 0 | 5.299 | 0.000 | 0.000 | −2.10 |

The pair's cell lies −901.4281 − (−903.0530) = 1.625 eV from the perfect one, and its largest force ended at 0.036 eV/Å. The relaxation and the second sampling of k took 8 min of wall time on 16 CPU cores. Far apart the two are cheapest at charges 0 and 0, where they cost (−3.631) + (0.000) + (5.299) + (0.000) = 1.668 eV, counting each one's difference and its correction. Their binding energy is 1.668 − (1.625) = 0.04 ± 0.01 eV, where a positive value means that they attract. The error bar covers the k-points, the corrections and the three relaxations, and leaves out strain between images and the functional. An exchange adds and removes nothing, so the pair costs 1.62 eV under any conditions.

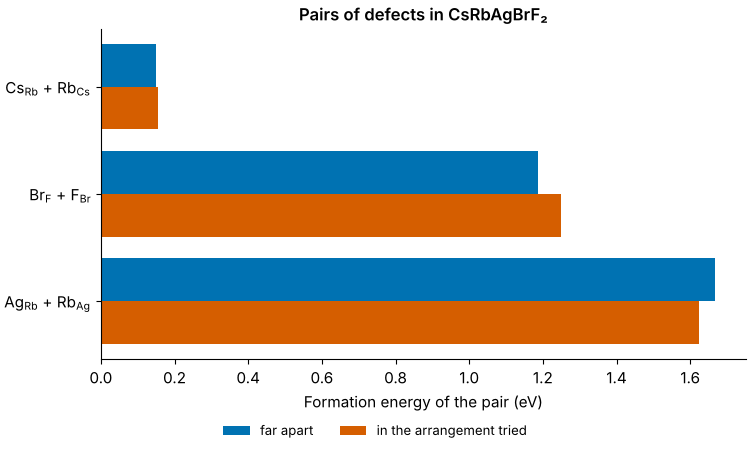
Each neutral pair's formation energy with its two defects far apart, and with the second on the nearest site of its kind to the first one's chosen site, which needn't be the closest pair in the crystal. The difference is their binding energy. A subscript is the site.

One arrangement of each pair was tried: the first defect on its chosen site, and the second on the nearest to that, which needn't be its own best. Another may bind more strongly.
